# The melt: density, structure, diffusion and viscosity: VBSO3, polymorph S2

The nominal charges in VBSO3 are V +5, B +3, S -2 and O -2.

Classical molecular dynamics of the melt in a learned interatomic potential, with diffusion from mean squared displacements and viscosity from the Green–Kubo relation. A melt has no memory of a polymorph, so this holds for the composition. The box holds 288 atoms for 246 ps, so the melt cannot part into two liquids or lose a gas as a real one might, and diffusion in so small a box is somewhat too slow. The nuclei are classical, and the potential has no explicit electrons.

A box of 288 atoms was melted at 2200 K and drawn out into a cube. Copies were run at 1.05, 1.2 and 1.35 times 1630 K, from which a slab of polymorph S2 showed signs of melting beside its melt in the runs on the crystal. The melting point may lie well below that. Each settled for 36 ps and was measured for 60 ps at zero pressure, and then ran for 150 ps at its mean volume with a weak thermostat. The time step was 2 fs.

A run is left out if it swelled to over 2.5 times the volume of the crystal at rest, as when something boils off, or if its volume drifted steadily by over 6% from the first three tenths of the measured stretch to the last three. So is any run hotter than one that swelled. A first set of runs, a third as long, had not settled. So here a run may drift by up to 12%, and must agree with the first within their combined error.

| T (K) | Volume over the crystal's | In a shorter run | Drift (%) | Kept |
| --- | --- | --- | --- | --- |
| 1710 | 1.49 ± 0.03 | 1.45 ± 0.04 | 3.1 | yes |
| 1960 | 1.53 ± 0.03 | 1.55 ± 0.03 | 3.3 | yes |
| 2200 | 1.61 ± 0.05 | 1.62 ± 0.06 | -5.3 | yes |

At 1710, 1960 and 2200 K the volume still changed by over 3%, so the values there are rough.

## Density and heat capacity

The enthalpy is measured from the crystal at rest, whose volume is 12.28 Å³ per atom. Errors are from five blocks, and are doubled, since a melt's blocks are correlated. The density is 1.66054 × 23.635/V, where 23.635 is the mean atomic mass.

| T set (K) | T found (K) | Enthalpy (meV/atom) | V (Å³/atom) | Density (g/cm³) |
| --- | --- | --- | --- | --- |
| 1710 | 1701 | 593.7 ± 7.4 | 18.25 ± 0.35 | 2.150 ± 0.042 |
| 1960 | 1963 | 680.0 ± 7.5 | 18.74 ± 0.40 | 2.094 ± 0.044 |
| 2200 | 2208 | 776.0 ± 6.5 | 19.79 ± 0.63 | 1.983 ± 0.063 |

A melt that is still settling, or boiling, shows a drift. These are successive tenths of each measured stretch, as the enthalpy and V.

| Tenth | 1710 K | 1960 K | 2200 K |
| --- | --- | --- | --- |
| 1 | 604.8, 18.12 | 684.3, 18.59 | 777.9, 19.68 |
| 2 | 587.4, 17.88 | 685.8, 18.41 | 772.5, 20.13 |
| 3 | 585.0, 18.39 | 668.9, 18.59 | 774.9, 21.25 |
| 4 | 583.2, 18.18 | 665.3, 18.97 | 761.9, 20.67 |
| 5 | 575.2, 18.24 | 682.7, 18.06 | 752.2, 19.62 |
| 6 | 596.7, 17.98 | 693.6, 18.31 | 786.9, 19.47 |
| 7 | 614.9, 17.64 | 665.7, 19.08 | 781.2, 19.27 |
| 8 | 591.4, 18.25 | 687.2, 19.67 | 785.6, 19.28 |
| 9 | 599.1, 19.20 | 681.5, 19.72 | 791.6, 19.38 |
| 10 | 599.2, 18.64 | 684.9, 18.01 | 775.4, 19.15 |

A straight line's slope is Σ (T − T̄) y / Σ (T − T̄)², with the temperatures found, and its error is from the points' errors or their scatter, whichever is larger. With y = ln V the expansion is 20.45/128573 = 159 ± 73 × 10⁻⁶/K, and with y the enthalpy the heat capacity is 46183/128573 = 0.3592 meV/K per atom, or 4.17 ± 0.23 k.

## Structure

g(r) is the density of one element's atoms at a distance r from another's, over their mean density. It was gathered in steps of 0.05 Å, and is printed in steps of 0.1 Å from the first that isn't empty.

At 1710 K:

| r (Å) | B–B | B–O | B–S | B–V | O–O | O–S | O–V | S–S | S–V | V–V |
| --- | --- | --- | --- | --- | --- | --- | --- | --- | --- | --- |
| 1.15 | 0 | 0.11 | 0 | 0 | 0 | 0 | 0 | 0 | 0 | 0 |
| 1.25 | 0 | 5.98 | 0 | 0 | 0 | 0 | 0 | 0 | 0 | 0 |
| 1.35 | 0 | 22.60 | 0 | 0 | 0 | 0 | 0 | 0 | 0 | 0 |
| 1.45 | 0 | 13.49 | 0 | 0 | 0 | 0.01 | 0.13 | 0 | 0 | 0 |
| 1.55 | 0 | 2.72 | 0 | 0 | 0 | 0.04 | 1.85 | 0 | 0 | 0 |
| 1.65 | 0 | 0.37 | 0.01 | 0 | 0 | 0.06 | 4.12 | 0 | 0 | 0 |
| 1.75 | 0.01 | 0.06 | 0.06 | 0 | 0 | 0.04 | 5.82 | 0.09 | 0 | 0 |
| 1.85 | 0 | 0.02 | 0.09 | 0 | 0 | 0.02 | 5.84 | 1.42 | 0.04 | 0 |
| 1.95 | 0.06 | 0.02 | 0.07 | 0 | 0 | 0 | 4.25 | 4.30 | 0.57 | 0 |
| 2.05 | 0.15 | 0.01 | 0.05 | 0 | 0.06 | 0 | 2.48 | 5.54 | 1.72 | 0 |
| 2.15 | 0.74 | 0.03 | 0.01 | 0.01 | 0.53 | 0 | 1.37 | 3.41 | 3.06 | 0 |
| 2.25 | 2.71 | 0.04 | 0.01 | 0.06 | 2.00 | 0.01 | 0.74 | 1.53 | 3.93 | 0.01 |
| 2.35 | 5.67 | 0.08 | 0.02 | 0.19 | 3.56 | 0.03 | 0.43 | 0.58 | 3.64 | 0.04 |
| 2.45 | 7.23 | 0.14 | 0.03 | 0.37 | 3.35 | 0.08 | 0.29 | 0.28 | 2.81 | 0.10 |
| 2.55 | 6.21 | 0.28 | 0.06 | 0.56 | 2.11 | 0.18 | 0.23 | 0.22 | 1.89 | 0.27 |
| 2.65 | 3.85 | 0.52 | 0.07 | 0.81 | 1.53 | 0.33 | 0.19 | 0.29 | 1.23 | 0.55 |
| 2.75 | 1.60 | 0.74 | 0.12 | 1.22 | 1.52 | 0.55 | 0.19 | 0.41 | 0.77 | 0.94 |
| 2.85 | 0.49 | 0.86 | 0.16 | 1.72 | 1.51 | 0.82 | 0.22 | 0.62 | 0.54 | 1.26 |
| 2.95 | 0.18 | 0.92 | 0.20 | 2.12 | 1.44 | 1.06 | 0.27 | 0.95 | 0.40 | 1.69 |
| 3.05 | 0.17 | 1.01 | 0.26 | 2.16 | 1.30 | 1.22 | 0.33 | 1.29 | 0.42 | 1.91 |
| 3.15 | 0.25 | 1.12 | 0.35 | 1.64 | 1.15 | 1.31 | 0.44 | 1.58 | 0.40 | 2.22 |
| 3.25 | 0.31 | 1.21 | 0.44 | 0.95 | 1.00 | 1.28 | 0.53 | 1.90 | 0.48 | 2.39 |
| 3.35 | 0.43 | 1.37 | 0.49 | 0.53 | 0.88 | 1.21 | 0.65 | 1.90 | 0.52 | 2.47 |
| 3.45 | 0.52 | 1.64 | 0.58 | 0.38 | 0.80 | 1.10 | 0.78 | 1.94 | 0.56 | 2.61 |
| 3.55 | 0.63 | 2.00 | 0.71 | 0.33 | 0.75 | 1.02 | 0.88 | 1.79 | 0.67 | 2.25 |
| 3.65 | 0.77 | 1.99 | 0.80 | 0.33 | 0.75 | 0.93 | 0.99 | 1.65 | 0.75 | 1.74 |
| 3.75 | 0.81 | 1.64 | 0.83 | 0.38 | 0.75 | 0.88 | 1.12 | 1.47 | 0.79 | 1.31 |
| 3.85 | 0.90 | 1.27 | 0.93 | 0.44 | 0.78 | 0.83 | 1.23 | 1.34 | 0.90 | 0.98 |
| 3.95 | 1.10 | 1.06 | 0.93 | 0.50 | 0.85 | 0.80 | 1.34 | 1.21 | 0.97 | 0.81 |
| 4.05 | 1.16 | 1.00 | 1.03 | 0.56 | 0.91 | 0.80 | 1.40 | 1.11 | 0.97 | 0.74 |
| 4.15 | 1.32 | 0.96 | 1.01 | 0.64 | 0.96 | 0.79 | 1.40 | 1.07 | 1.01 | 0.68 |
| 4.25 | 1.44 | 0.94 | 1.03 | 0.72 | 1.00 | 0.78 | 1.32 | 1.09 | 1.04 | 0.66 |
| 4.35 | 1.54 | 0.91 | 1.04 | 0.80 | 1.06 | 0.81 | 1.27 | 0.99 | 1.08 | 0.72 |
| 4.45 | 1.53 | 0.90 | 1.02 | 0.88 | 1.11 | 0.82 | 1.17 | 1.01 | 1.12 | 0.72 |
| 4.55 | 1.56 | 0.86 | 0.99 | 0.95 | 1.16 | 0.83 | 1.13 | 1.03 | 1.12 | 0.79 |
| 4.65 | 1.54 | 0.85 | 0.96 | 1.04 | 1.17 | 0.86 | 1.07 | 0.97 | 1.17 | 0.81 |
| 4.75 | 1.60 | 0.86 | 0.97 | 1.07 | 1.14 | 0.88 | 1.03 | 1.07 | 1.16 | 0.82 |
| 4.85 | 1.48 | 0.90 | 0.92 | 1.08 | 1.13 | 0.89 | 0.97 | 1.03 | 1.16 | 0.92 |
| 4.95 | 1.33 | 0.93 | 0.90 | 1.19 | 1.10 | 0.93 | 0.94 | 1.00 | 1.12 | 0.92 |
| 5.05 | 1.09 | 0.98 | 0.89 | 1.16 | 1.09 | 0.96 | 0.91 | 1.01 | 1.11 | 0.96 |
| 5.15 | 0.96 | 1.02 | 0.88 | 1.21 | 1.07 | 0.97 | 0.90 | 1.00 | 1.11 | 1.04 |
| 5.25 | 0.92 | 1.03 | 0.90 | 1.19 | 1.06 | 1.01 | 0.89 | 1.01 | 1.08 | 1.05 |
| 5.35 | 0.88 | 1.06 | 0.91 | 1.16 | 1.05 | 1.02 | 0.90 | 0.97 | 1.03 | 1.10 |
| 5.45 | 0.92 | 1.07 | 0.92 | 1.11 | 1.03 | 1.04 | 0.91 | 0.97 | 1.00 | 1.10 |
| 5.55 | 0.90 | 1.11 | 0.93 | 1.02 | 1.02 | 1.04 | 0.90 | 1.01 | 1.00 | 1.15 |
| 5.65 | 0.94 | 1.12 | 0.95 | 1.02 | 1.00 | 1.05 | 0.94 | 1.00 | 0.98 | 1.16 |
| 5.75 | 0.93 | 1.12 | 0.95 | 0.98 | 0.98 | 1.04 | 0.96 | 1.01 | 0.92 | 1.16 |
| 5.85 | 0.97 | 1.12 | 0.96 | 0.97 | 0.97 | 1.05 | 0.98 | 1.02 | 0.95 | 1.14 |
| 5.95 | 0.96 | 1.10 | 0.99 | 0.96 | 0.97 | 1.04 | 0.99 | 1.01 | 0.95 | 1.11 |

At 1960 K:

| r (Å) | B–B | B–O | B–S | B–V | O–O | O–S | O–V | S–S | S–V | V–V |
| --- | --- | --- | --- | --- | --- | --- | --- | --- | --- | --- |
| 1.15 | 0 | 0.25 | 0 | 0 | 0 | 0 | 0 | 0 | 0 | 0 |
| 1.25 | 0 | 7.01 | 0 | 0 | 0 | 0 | 0 | 0 | 0 | 0 |
| 1.35 | 0 | 21.44 | 0 | 0 | 0 | 0.01 | 0 | 0 | 0 | 0 |
| 1.45 | 0 | 13.25 | 0 | 0 | 0 | 0.09 | 0.21 | 0 | 0 | 0 |
| 1.55 | 0 | 3.19 | 0.01 | 0 | 0 | 0.06 | 2.25 | 0 | 0 | 0 |
| 1.65 | 0.01 | 0.58 | 0.06 | 0 | 0 | 0.03 | 4.42 | 0 | 0 | 0 |
| 1.75 | 0.02 | 0.13 | 0.22 | 0 | 0 | 0.02 | 5.57 | 0.14 | 0 | 0 |
| 1.85 | 0.05 | 0.05 | 0.29 | 0 | 0 | 0.01 | 5.53 | 1.54 | 0.04 | 0 |
| 1.95 | 0.09 | 0.03 | 0.21 | 0 | 0 | 0 | 4.01 | 4.10 | 0.63 | 0 |
| 2.05 | 0.24 | 0.03 | 0.10 | 0.01 | 0.09 | 0 | 2.47 | 4.70 | 1.84 | 0 |
| 2.15 | 0.90 | 0.04 | 0.04 | 0.03 | 0.60 | 0.01 | 1.37 | 3.23 | 3.10 | 0 |
| 2.25 | 2.72 | 0.07 | 0.02 | 0.09 | 1.99 | 0.02 | 0.79 | 1.56 | 4.02 | 0.01 |
| 2.35 | 5.29 | 0.09 | 0.01 | 0.30 | 3.38 | 0.04 | 0.46 | 0.61 | 3.76 | 0.03 |
| 2.45 | 6.90 | 0.19 | 0.03 | 0.43 | 3.29 | 0.10 | 0.32 | 0.34 | 3.01 | 0.13 |
| 2.55 | 6.20 | 0.33 | 0.04 | 0.72 | 2.26 | 0.22 | 0.26 | 0.29 | 1.99 | 0.31 |
| 2.65 | 4.21 | 0.52 | 0.06 | 0.93 | 1.63 | 0.40 | 0.23 | 0.40 | 1.22 | 0.61 |
| 2.75 | 1.94 | 0.76 | 0.09 | 1.27 | 1.51 | 0.62 | 0.23 | 0.53 | 0.84 | 0.88 |
| 2.85 | 0.60 | 0.92 | 0.13 | 1.77 | 1.53 | 0.87 | 0.25 | 0.73 | 0.60 | 1.26 |
| 2.95 | 0.33 | 1.00 | 0.19 | 2.07 | 1.46 | 1.08 | 0.31 | 0.96 | 0.48 | 1.53 |
| 3.05 | 0.31 | 1.16 | 0.22 | 1.97 | 1.31 | 1.20 | 0.37 | 1.20 | 0.44 | 1.81 |
| 3.15 | 0.41 | 1.25 | 0.31 | 1.59 | 1.17 | 1.25 | 0.46 | 1.56 | 0.43 | 1.98 |
| 3.25 | 0.52 | 1.37 | 0.37 | 1.00 | 1.03 | 1.25 | 0.55 | 1.68 | 0.48 | 2.12 |
| 3.35 | 0.62 | 1.54 | 0.43 | 0.64 | 0.95 | 1.16 | 0.66 | 1.83 | 0.54 | 2.35 |
| 3.45 | 0.73 | 1.79 | 0.51 | 0.49 | 0.86 | 1.08 | 0.74 | 1.73 | 0.63 | 2.27 |
| 3.55 | 0.86 | 2.03 | 0.63 | 0.42 | 0.81 | 1.00 | 0.87 | 1.80 | 0.69 | 2.16 |
| 3.65 | 0.97 | 2.02 | 0.66 | 0.43 | 0.81 | 0.92 | 0.99 | 1.64 | 0.77 | 1.65 |
| 3.75 | 1.06 | 1.71 | 0.71 | 0.46 | 0.81 | 0.83 | 1.09 | 1.54 | 0.87 | 1.22 |
| 3.85 | 1.16 | 1.38 | 0.76 | 0.53 | 0.84 | 0.78 | 1.20 | 1.38 | 0.90 | 0.99 |
| 3.95 | 1.27 | 1.16 | 0.81 | 0.56 | 0.90 | 0.76 | 1.30 | 1.25 | 0.96 | 0.83 |
| 4.05 | 1.39 | 1.08 | 0.83 | 0.63 | 0.94 | 0.75 | 1.35 | 1.20 | 0.98 | 0.76 |
| 4.15 | 1.49 | 1.04 | 0.89 | 0.68 | 0.99 | 0.74 | 1.33 | 1.16 | 1.05 | 0.73 |
| 4.25 | 1.56 | 1.01 | 0.86 | 0.74 | 1.04 | 0.74 | 1.28 | 1.15 | 1.05 | 0.69 |
| 4.35 | 1.63 | 0.98 | 0.88 | 0.80 | 1.10 | 0.74 | 1.24 | 1.15 | 1.09 | 0.70 |
| 4.45 | 1.63 | 0.96 | 0.84 | 0.87 | 1.16 | 0.75 | 1.15 | 1.16 | 1.10 | 0.75 |
| 4.55 | 1.62 | 0.95 | 0.86 | 0.93 | 1.17 | 0.77 | 1.10 | 1.20 | 1.15 | 0.78 |
| 4.65 | 1.65 | 0.95 | 0.82 | 0.99 | 1.20 | 0.82 | 1.06 | 1.06 | 1.14 | 0.80 |
| 4.75 | 1.62 | 0.95 | 0.79 | 1.02 | 1.16 | 0.81 | 1.02 | 1.13 | 1.19 | 0.81 |
| 4.85 | 1.58 | 0.97 | 0.79 | 1.09 | 1.14 | 0.83 | 0.98 | 1.15 | 1.16 | 0.87 |
| 4.95 | 1.40 | 1.01 | 0.77 | 1.10 | 1.11 | 0.86 | 0.94 | 1.13 | 1.17 | 0.90 |
| 5.05 | 1.24 | 1.04 | 0.76 | 1.15 | 1.12 | 0.89 | 0.92 | 1.12 | 1.08 | 0.96 |
| 5.15 | 1.04 | 1.06 | 0.77 | 1.13 | 1.09 | 0.91 | 0.90 | 1.11 | 1.10 | 0.99 |
| 5.25 | 1.04 | 1.09 | 0.77 | 1.12 | 1.09 | 0.93 | 0.88 | 1.15 | 1.09 | 1.04 |
| 5.35 | 1.04 | 1.13 | 0.76 | 1.09 | 1.06 | 0.94 | 0.88 | 1.11 | 1.04 | 1.06 |
| 5.45 | 1.02 | 1.13 | 0.80 | 1.08 | 1.07 | 0.97 | 0.89 | 1.11 | 1.01 | 1.10 |
| 5.55 | 1.00 | 1.16 | 0.80 | 1.02 | 1.04 | 0.98 | 0.91 | 1.15 | 1.02 | 1.13 |
| 5.65 | 1.07 | 1.16 | 0.82 | 0.96 | 1.03 | 0.97 | 0.92 | 1.11 | 0.98 | 1.15 |
| 5.75 | 1.05 | 1.17 | 0.83 | 0.96 | 1.02 | 0.97 | 0.94 | 1.12 | 0.99 | 1.16 |
| 5.85 | 1.06 | 1.15 | 0.85 | 0.92 | 1.01 | 0.97 | 0.95 | 1.11 | 0.96 | 1.14 |
| 5.95 | 1.09 | 1.14 | 0.88 | 0.93 | 1.01 | 0.98 | 0.96 | 1.13 | 0.98 | 1.12 |

At 2200 K:

| r (Å) | B–B | B–O | B–S | B–V | O–O | O–S | O–V | S–S | S–V | V–V |
| --- | --- | --- | --- | --- | --- | --- | --- | --- | --- | --- |
| 1.15 | 0 | 0.51 | 0 | 0 | 0 | 0 | 0 | 0 | 0 | 0 |
| 1.25 | 0 | 8.21 | 0 | 0 | 0 | 0 | 0 | 0 | 0 | 0 |
| 1.35 | 0 | 20.82 | 0 | 0 | 0 | 0.07 | 0 | 0 | 0 | 0 |
| 1.45 | 0 | 13.38 | 0 | 0 | 0 | 0.19 | 0.26 | 0 | 0 | 0 |
| 1.55 | 0 | 3.88 | 0.01 | 0 | 0 | 0.15 | 2.34 | 0 | 0 | 0 |
| 1.65 | 0.01 | 0.82 | 0.08 | 0 | 0 | 0.10 | 4.62 | 0 | 0 | 0 |
| 1.75 | 0.04 | 0.19 | 0.18 | 0 | 0 | 0.06 | 5.56 | 0.29 | 0 | 0 |
| 1.85 | 0.09 | 0.07 | 0.26 | 0 | 0 | 0.02 | 5.50 | 1.81 | 0.10 | 0 |
| 1.95 | 0.11 | 0.04 | 0.19 | 0 | 0.01 | 0.01 | 4.07 | 3.89 | 0.74 | 0 |
| 2.05 | 0.35 | 0.04 | 0.12 | 0 | 0.13 | 0 | 2.55 | 4.54 | 2.12 | 0 |
| 2.15 | 1.04 | 0.05 | 0.06 | 0.05 | 0.69 | 0.01 | 1.47 | 2.77 | 3.30 | 0 |
| 2.25 | 2.82 | 0.08 | 0.04 | 0.14 | 2.00 | 0.02 | 0.88 | 1.41 | 4.08 | 0.01 |
| 2.35 | 5.13 | 0.12 | 0.04 | 0.34 | 3.23 | 0.06 | 0.52 | 0.72 | 3.70 | 0.07 |
| 2.45 | 6.44 | 0.22 | 0.05 | 0.57 | 3.32 | 0.13 | 0.35 | 0.42 | 2.87 | 0.16 |
| 2.55 | 5.91 | 0.33 | 0.06 | 0.76 | 2.39 | 0.25 | 0.29 | 0.35 | 2.01 | 0.31 |
| 2.65 | 4.16 | 0.54 | 0.09 | 1.03 | 1.73 | 0.44 | 0.23 | 0.40 | 1.33 | 0.58 |
| 2.75 | 2.06 | 0.70 | 0.14 | 1.48 | 1.47 | 0.68 | 0.26 | 0.47 | 0.92 | 0.83 |
| 2.85 | 0.72 | 0.85 | 0.15 | 1.82 | 1.45 | 0.92 | 0.28 | 0.67 | 0.68 | 1.26 |
| 2.95 | 0.40 | 1.00 | 0.21 | 2.09 | 1.37 | 1.08 | 0.32 | 0.95 | 0.56 | 1.47 |
| 3.05 | 0.30 | 1.09 | 0.29 | 2.16 | 1.29 | 1.20 | 0.39 | 1.16 | 0.50 | 1.74 |
| 3.15 | 0.37 | 1.21 | 0.37 | 1.70 | 1.16 | 1.25 | 0.46 | 1.48 | 0.51 | 1.91 |
| 3.25 | 0.45 | 1.34 | 0.45 | 1.08 | 1.03 | 1.27 | 0.54 | 1.60 | 0.54 | 2.01 |
| 3.35 | 0.52 | 1.50 | 0.50 | 0.73 | 0.92 | 1.20 | 0.64 | 1.69 | 0.60 | 2.17 |
| 3.45 | 0.65 | 1.77 | 0.58 | 0.53 | 0.85 | 1.11 | 0.73 | 1.68 | 0.65 | 2.23 |
| 3.55 | 0.75 | 1.95 | 0.61 | 0.46 | 0.82 | 1.04 | 0.85 | 1.63 | 0.70 | 1.98 |
| 3.65 | 0.89 | 1.91 | 0.70 | 0.43 | 0.79 | 0.94 | 0.96 | 1.58 | 0.80 | 1.56 |
| 3.75 | 0.97 | 1.68 | 0.77 | 0.44 | 0.80 | 0.89 | 1.07 | 1.44 | 0.83 | 1.20 |
| 3.85 | 1.07 | 1.36 | 0.82 | 0.50 | 0.82 | 0.84 | 1.19 | 1.33 | 0.91 | 0.99 |
| 3.95 | 1.22 | 1.16 | 0.88 | 0.54 | 0.85 | 0.83 | 1.27 | 1.23 | 0.94 | 0.84 |
| 4.05 | 1.30 | 1.07 | 0.92 | 0.62 | 0.92 | 0.82 | 1.32 | 1.16 | 0.93 | 0.81 |
| 4.15 | 1.43 | 1.04 | 0.93 | 0.66 | 0.97 | 0.80 | 1.30 | 1.16 | 1.03 | 0.72 |
| 4.25 | 1.49 | 0.99 | 0.93 | 0.73 | 1.02 | 0.82 | 1.27 | 1.12 | 1.09 | 0.73 |
| 4.35 | 1.56 | 0.96 | 0.97 | 0.81 | 1.06 | 0.81 | 1.18 | 1.06 | 1.12 | 0.72 |
| 4.45 | 1.61 | 0.94 | 0.92 | 0.87 | 1.12 | 0.82 | 1.13 | 1.09 | 1.07 | 0.73 |
| 4.55 | 1.59 | 0.93 | 0.92 | 0.93 | 1.15 | 0.83 | 1.07 | 1.05 | 1.13 | 0.75 |
| 4.65 | 1.63 | 0.93 | 0.90 | 0.98 | 1.16 | 0.85 | 1.02 | 1.06 | 1.16 | 0.75 |
| 4.75 | 1.55 | 0.94 | 0.91 | 1.09 | 1.15 | 0.85 | 0.99 | 1.08 | 1.15 | 0.78 |
| 4.85 | 1.51 | 0.96 | 0.86 | 1.06 | 1.12 | 0.89 | 0.96 | 1.02 | 1.15 | 0.82 |
| 4.95 | 1.34 | 0.98 | 0.83 | 1.11 | 1.08 | 0.91 | 0.93 | 1.07 | 1.15 | 0.90 |
| 5.05 | 1.21 | 1.01 | 0.84 | 1.14 | 1.08 | 0.92 | 0.91 | 1.01 | 1.13 | 0.92 |
| 5.15 | 1.10 | 1.04 | 0.84 | 1.13 | 1.06 | 0.96 | 0.90 | 1.00 | 1.10 | 0.96 |
| 5.25 | 1.05 | 1.06 | 0.84 | 1.13 | 1.05 | 0.97 | 0.90 | 1.00 | 1.10 | 1.01 |
| 5.35 | 1.02 | 1.10 | 0.85 | 1.12 | 1.05 | 0.99 | 0.90 | 0.99 | 1.06 | 1.01 |
| 5.45 | 0.97 | 1.12 | 0.86 | 1.06 | 1.02 | 1.00 | 0.90 | 1.01 | 1.03 | 1.08 |
| 5.55 | 1.01 | 1.10 | 0.85 | 0.99 | 1.03 | 1.00 | 0.92 | 1.02 | 1.02 | 1.09 |
| 5.65 | 1.01 | 1.14 | 0.88 | 1.00 | 1.02 | 1.01 | 0.92 | 1.04 | 0.99 | 1.11 |
| 5.75 | 1.01 | 1.13 | 0.89 | 0.93 | 0.99 | 1.02 | 0.94 | 1.02 | 0.99 | 1.15 |
| 5.85 | 1.03 | 1.12 | 0.91 | 0.95 | 0.99 | 1.01 | 0.96 | 1.04 | 0.98 | 1.11 |
| 5.95 | 1.03 | 1.10 | 0.93 | 0.94 | 0.99 | 1.01 | 0.97 | 1.06 | 0.97 | 1.08 |

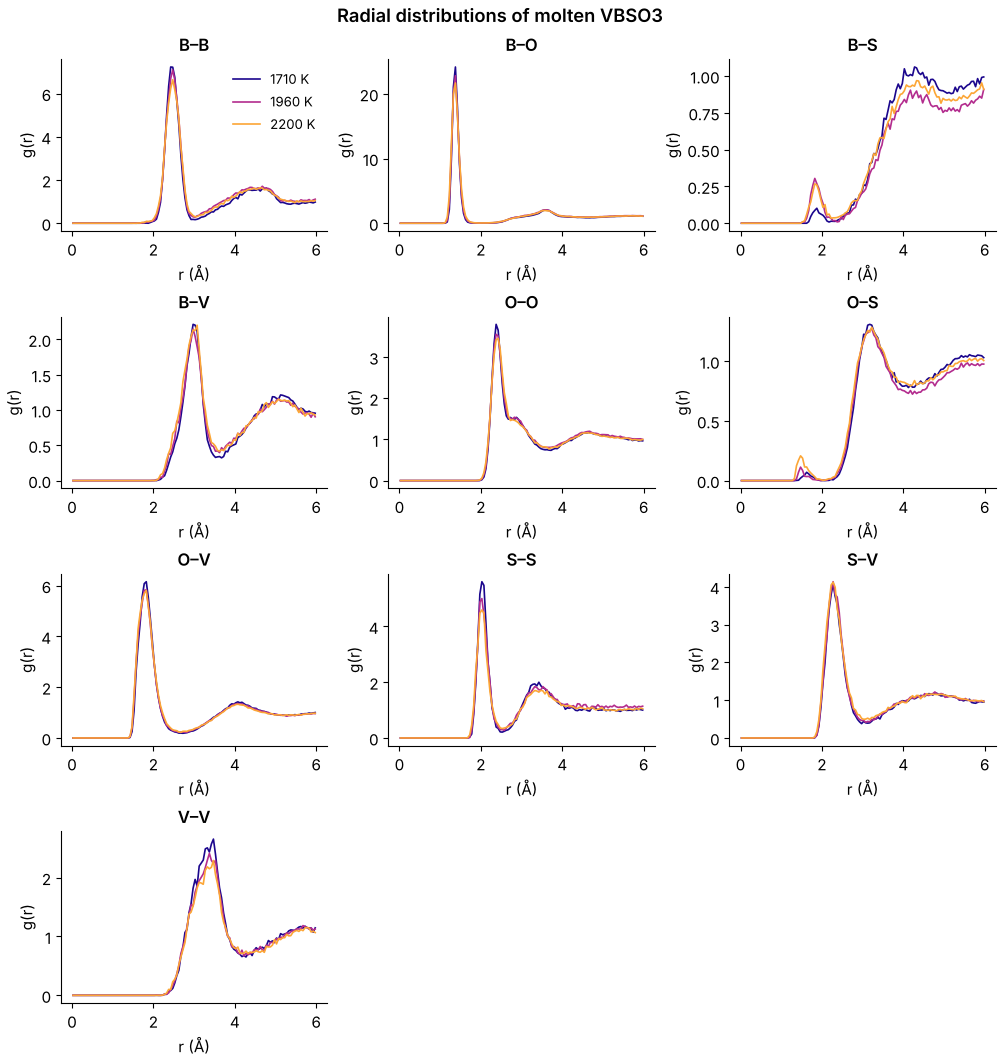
The radial distribution of each pair of elements in molten VBSO3, at 1710, 1960 and 2200 K.

The number of neighbours is the integral of 4πr²ρ g(r) out to the minimum after the first peak, on the finer steps. A peak under 0.8 doesn't count, and a pair is left out unless g(r), smoothed, then falls to under 1 and under 0.6 of the peak within the range gathered.

| T (K) | Pair | Peak (Å) | Height | Minimum (Å) | Of the second round the first | Of the first round the second |
| --- | --- | --- | --- | --- | --- | --- |
| 1710 | B–B | 2.43 | 7.2 | 3.05 | 2.05 | 2.05 |
| 1960 | B–B | 2.48 | 7.1 | 3.05 | 2.05 | 2.05 |
| 2200 | B–B | 2.48 | 6.6 | 3.10 | 1.95 | 1.95 |
| 1710 | B–O | 1.38 | 24.1 | 2.00 | 2.99 | 1.00 |
| 1960 | B–O | 1.38 | 22.8 | 2.00 | 2.95 | 0.98 |
| 2200 | B–O | 1.38 | 21.7 | 2.05 | 2.93 | 0.98 |
| 1710 | B–V | 2.98 | 2.2 | 3.65 | 1.35 | 1.35 |
| 1960 | B–V | 2.98 | 2.1 | 3.65 | 1.38 | 1.38 |
| 2200 | B–V | 3.08 | 2.2 | 3.70 | 1.45 | 1.45 |
| 1710 | O–O | 2.38 | 3.8 | 3.70 | 6.41 | 6.41 |
| 1960 | O–O | 2.38 | 3.6 | 3.65 | 6.21 | 6.21 |
| 2200 | O–O | 2.43 | 3.5 | 3.70 | 6.03 | 6.03 |
| 1960 | O–S | 3.23 | 1.3 | 4.35 | 2.17 | 6.52 |
| 1710 | O–V | 1.83 | 6.2 | 2.75 | 1.13 | 3.38 |
| 1960 | O–V | 1.83 | 5.8 | 2.75 | 1.10 | 3.30 |
| 2200 | O–V | 1.83 | 5.8 | 2.70 | 1.06 | 3.19 |
| 1710 | S–S | 2.02 | 5.6 | 2.55 | 0.85 | 0.85 |
| 1960 | S–S | 2.02 | 5.0 | 2.55 | 0.79 | 0.79 |
| 2200 | S–S | 2.02 | 4.6 | 2.60 | 0.74 | 0.74 |
| 1710 | S–V | 2.27 | 4.1 | 3.10 | 1.37 | 1.37 |
| 1960 | S–V | 2.27 | 4.1 | 3.10 | 1.39 | 1.39 |
| 2200 | S–V | 2.27 | 4.1 | 3.10 | 1.38 | 1.38 |
| 1710 | V–V | 3.48 | 2.7 | 4.25 | 3.32 | 3.32 |
| 1960 | V–V | 3.38 | 2.4 | 4.35 | 3.22 | 3.22 |
| 2200 | V–V | 3.48 | 2.3 | 4.25 | 2.82 | 2.82 |

The same integral, out to about a covalent bond's length, shows bonds between elements that were given negative nominal charges, which those charges don't allow for. The crystal's are counted for as many atoms. All runs began from one melt, so any beyond the crystal's may have formed while that was made.

| T (K) | Pair | Within (Å) | Bonds in the box |
| --- | --- | --- | --- |
| crystal at rest | O–S | 1.95 | 0.0 |
| crystal at rest | S–S | 2.40 | 24.0 |
| 1710 | O–S | 1.95 | 0.8 |
| 1710 | S–S | 2.40 | 19.7 |
| 1960 | O–S | 1.95 | 0.9 |
| 1960 | S–S | 2.40 | 18.0 |
| 2200 | O–S | 1.95 | 2.2 |
| 2200 | S–S | 2.40 | 16.5 |

## Diffusion

The mean squared displacement of B, in Å²:

| Time (ps) | 1710 K | 1960 K | 2200 K |
| --- | --- | --- | --- |
| 0.1 | 0.31 | 0.37 | 0.44 |
| 0.2 | 0.63 | 0.75 | 0.92 |
| 0.3 | 0.85 | 1.06 | 1.33 |
| 0.7 | 1.31 | 1.79 | 2.42 |
| 1.2 | 1.62 | 2.36 | 3.36 |
| 2.3 | 2.20 | 3.38 | 5.16 |
| 4.3 | 3.03 | 4.96 | 8.37 |
| 8.0 | 4.29 | 7.90 | 14.03 |
| 15.0 | 6.80 | 13.00 | 24.34 |
| 22.5 | 9.06 | 18.95 | 35.61 |
| 30.0 | 11.79 | 25.50 | 46.70 |
| 37.5 | 14.05 | 31.13 | 55.00 |
| 45.0 | 16.20 | 37.71 | 63.15 |
| 52.5 | 18.45 | 44.53 | 69.99 |
| 60.0 | 20.83 | 52.04 | 79.56 |

The mean squared displacement of O, in Å²:

| Time (ps) | 1710 K | 1960 K | 2200 K |
| --- | --- | --- | --- |
| 0.1 | 0.56 | 0.67 | 0.79 |
| 0.2 | 0.99 | 1.21 | 1.47 |
| 0.3 | 1.29 | 1.64 | 2.03 |
| 0.7 | 1.98 | 2.77 | 3.64 |
| 1.2 | 2.52 | 3.75 | 5.11 |
| 2.3 | 3.55 | 5.64 | 7.96 |
| 4.3 | 5.15 | 8.71 | 12.96 |
| 8.0 | 7.80 | 14.22 | 21.73 |
| 15.0 | 12.74 | 23.96 | 38.34 |
| 22.5 | 17.54 | 35.02 | 56.89 |
| 30.0 | 22.58 | 45.71 | 74.65 |
| 37.5 | 27.57 | 55.88 | 91.27 |
| 45.0 | 32.41 | 66.57 | 108.07 |
| 52.5 | 37.81 | 77.15 | 124.86 |
| 60.0 | 43.03 | 88.89 | 144.06 |

The mean squared displacement of S, in Å²:

| Time (ps) | 1710 K | 1960 K | 2200 K |
| --- | --- | --- | --- |
| 0.1 | 0.61 | 0.72 | 0.85 |
| 0.2 | 1.40 | 1.68 | 2.06 |
| 0.3 | 2.08 | 2.55 | 3.20 |
| 0.7 | 3.99 | 5.23 | 6.87 |
| 1.2 | 5.60 | 7.72 | 10.35 |
| 2.3 | 8.69 | 12.43 | 17.27 |
| 4.3 | 13.49 | 20.12 | 29.03 |
| 8.0 | 21.59 | 33.70 | 48.48 |
| 15.0 | 36.08 | 57.26 | 82.90 |
| 22.5 | 51.20 | 81.40 | 119.25 |
| 30.0 | 66.93 | 106.72 | 153.85 |
| 37.5 | 81.25 | 129.40 | 188.80 |
| 45.0 | 95.86 | 153.13 | 221.00 |
| 52.5 | 110.00 | 179.14 | 252.71 |
| 60.0 | 122.53 | 200.41 | 281.68 |

The mean squared displacement of V, in Å²:

| Time (ps) | 1710 K | 1960 K | 2200 K |
| --- | --- | --- | --- |
| 0.1 | 0.30 | 0.36 | 0.42 |
| 0.2 | 0.61 | 0.77 | 0.94 |
| 0.3 | 0.87 | 1.15 | 1.43 |
| 0.7 | 1.59 | 2.29 | 3.06 |
| 1.2 | 2.19 | 3.33 | 4.65 |
| 2.3 | 3.41 | 5.49 | 7.87 |
| 4.3 | 5.46 | 9.25 | 13.58 |
| 8.0 | 9.02 | 16.09 | 23.85 |
| 15.0 | 15.45 | 28.45 | 42.51 |
| 22.5 | 22.64 | 41.41 | 62.96 |
| 30.0 | 29.78 | 53.75 | 81.33 |
| 37.5 | 37.33 | 65.73 | 98.45 |
| 45.0 | 43.87 | 78.83 | 116.97 |
| 52.5 | 51.33 | 93.09 | 132.55 |
| 60.0 | 58.21 | 108.09 | 149.67 |

D is a sixth of the slope between a tenth and four tenths of the run, with an error from resampling the atoms. The table has it in 10⁻⁵ cm²/s, which is a tenth of an Å²/ps.

| Element | 1710 K | 1960 K | 2200 K |
| --- | --- | --- | --- |
| B | 0.52 ± 0.06 | 1.43 ± 0.17 | 1.99 ± 0.21 |
| O | 1.12 ± 0.07 | 2.38 ± 0.18 | 3.86 ± 0.28 |
| S | 3.22 ± 0.29 | 5.33 ± 0.49 | 7.38 ± 0.67 |
| V | 1.59 ± 0.18 | 2.92 ± 0.29 | 3.94 ± 0.35 |

## Viscosity

The viscosity is V/kT times the integral of a shear stress's correlation with itself. Five independent shear stresses were followed, each in two halves of the run, and the error is the standard error of those ten. The table has the integral in mPa s against its upper limit.

| Limit (ps) | 1710 K | 1960 K | 2200 K |
| --- | --- | --- | --- |
| 0.2 | 1.31 ± 0.09 | 1.15 ± 0.06 | 0.96 ± 0.04 |
| 0.4 | 1.80 ± 0.16 | 1.52 ± 0.09 | 1.29 ± 0.07 |
| 0.6 | 2.26 ± 0.23 | 1.83 ± 0.13 | 1.50 ± 0.10 |
| 0.8 | 2.65 ± 0.29 | 2.07 ± 0.17 | 1.63 ± 0.13 |
| 1.0 | 2.96 ± 0.36 | 2.30 ± 0.21 | 1.77 ± 0.16 |
| 1.2 | 3.32 ± 0.41 | 2.46 ± 0.23 | 1.89 ± 0.19 |
| 1.4 | 3.57 ± 0.46 | 2.55 ± 0.25 | 1.98 ± 0.22 |
| 1.6 | 3.82 ± 0.51 | 2.66 ± 0.28 | 2.06 ± 0.25 |
| 1.8 | 4.02 ± 0.56 | 2.76 ± 0.29 | 2.11 ± 0.26 |
| 2.0 | 4.19 ± 0.60 | 2.88 ± 0.30 | 2.15 ± 0.27 |
| 2.2 | 4.30 ± 0.63 | 2.95 ± 0.30 | 2.18 ± 0.30 |
| 2.4 | 4.43 ± 0.66 | 3.04 ± 0.33 | 2.22 ± 0.31 |
| 2.6 | 4.52 ± 0.69 | 3.10 ± 0.33 | 2.28 ± 0.33 |
| 2.8 | 4.61 ± 0.72 | 3.18 ± 0.34 | 2.35 ± 0.34 |
| 3.0 | 4.68 ± 0.76 | 3.24 ± 0.35 | 2.43 ± 0.35 |
| 3.2 | 4.76 ± 0.78 | 3.31 ± 0.37 | 2.51 ± 0.37 |
| 3.4 | 4.81 ± 0.79 | 3.34 ± 0.40 | 2.56 ± 0.38 |
| 3.6 | 4.87 ± 0.82 | 3.39 ± 0.42 | 2.62 ± 0.40 |
| 3.8 | 4.90 ± 0.83 | 3.44 ± 0.44 | 2.64 ± 0.41 |
| 4.0 | 4.90 ± 0.85 | 3.45 ± 0.47 | 2.70 ± 0.43 |

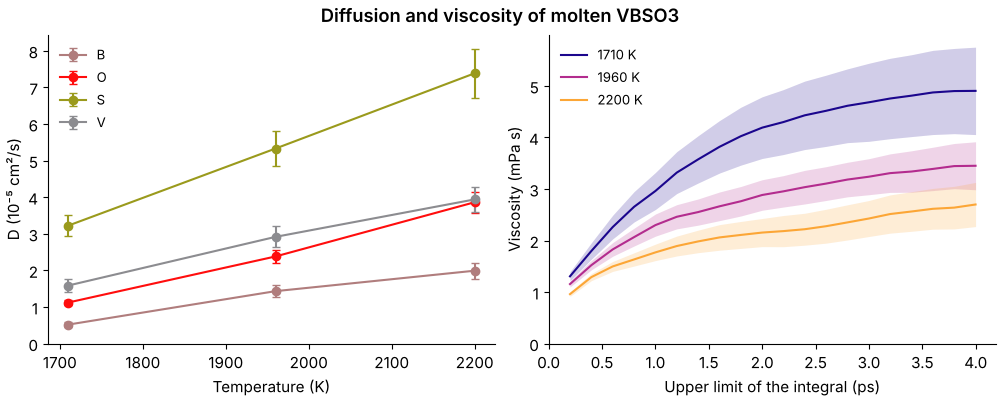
Each element's diffusion coefficient in molten VBSO3 against temperature (left), and the Green–Kubo integral of its shear stress with its standard error (right). Its noise grows with the limit, so a viscosity is read from the first stretch that rises by under 15%, if there is one, and leaves out any later drift.

Noise grows with the limit, so the value taken is the mean over the first stretch, from 0.6, 1, 1.4 or 2 ps to twice that, in which the integral rises by under 15%. Half that stretch's change is added to its error in quadrature. Failing such a stretch the last is used, and gives only a lower limit if the rise is larger than the error. At 1710 K it is 4.63 ± 0.82 mPa s, from 2 to 4 ps. At 1960 K it is over 3.21 ± 0.46 mPa s, from 2 to 4 ps. At 2200 K it is over 2.42 ± 0.45 mPa s, from 2 to 4 ps.
